# Raman spectra of a single crystal: Sn4B6Pb5O18, polymorph F2

The nominal charges in Sn4B6Pb5O18 are Sn +2, B +3, Pb +2 and O -2.

## Ordering F2-6 (P1)

It stands for 44% of the polymorph at 300 K. Its modes are its own, so what follows isn't averaged with other orderings.

The modes are from r²SCAN+rVV10, and the response to a field from r²SCAN, in our DFT code.

A single crystal shows a mode's Raman tensor entry by entry. With the laser polarised along i and the analyser along j, a line's area goes as the square of the entry ij, summed over a degenerate mode's partners, times (ν₀ − ν)⁴ (n + 1)/ν, as in a powder. The tensors are those calculated for the Raman spectrum, in the Cartesian axes of the relaxed cell, and are printed in its log.

The largest area is that of the mode at 66 cm⁻¹ (A) in the geometry xx, where the squared entry is 1.0546 Å⁴/amu. With that as 100, at 532 nm and 300 K, the areas are:

| cm⁻¹ | Symmetry | xx | yy | zz | yz | xz | xy |
| --- | --- | --- | --- | --- | --- | --- | --- |
| 18.0 | A | 20.9 | 12.6 | 10.7 | 0.3 | 8.9 | 10.3 |
| 28.8 | A | 3.5 | 1.7 | 2.9 | 7.9 | 18.6 | 5.2 |
| 35.2 | A | 10.6 | 0.0 | 1.9 | 0.8 | 0.5 | 0.9 |
| 37.2 | A | 0.0 | 0.2 | 0.2 | 0.3 | 0.9 | 0.2 |
| 40.7 | A | 3.0 | 2.9 | 2.8 | 0.2 | 0.6 | 0.1 |
| 44.9 | A | 0.0 | 0.6 | 8.7 | 9.8 | 5.5 | 2.2 |
| 51.6 | A | 7.5 | 0.8 | 0.7 | 12.0 | 3.4 | 0.6 |
| 53.8 | A | 0.0 | 0.0 | 0.7 | 5.4 | 31.1 | 4.1 |
| 55.4 | A | 0.3 | 0.1 | 2.1 | 1.5 | 4.6 | 0.7 |
| 61.6 | A | 12.5 | 0.2 | 1.7 | 5.8 | 31.3 | 3.7 |
| 63.4 | A | 40.3 | 2.0 | 15.4 | 11.1 | 10.7 | 0.2 |
| 64.3 | A | 0.3 | 2.4 | 25.7 | 8.3 | 0.1 | 4.7 |
| 66.3 | A | 100.0 | 5.2 | 70.8 | 39.4 | 64.9 | 16.1 |
| 71.2 | A | 37.3 | 6.3 | 7.2 | 13.7 | 57.3 | 0.1 |
| 73.0 | A | 25.1 | 2.2 | 0.0 | 0.5 | 13.4 | 2.7 |
| 78.5 | A | 0.1 | 2.1 | 12.2 | 3.5 | 0.1 | 0.6 |
| 80.0 | A | 5.2 | 0.4 | 5.9 | 3.8 | 0.0 | 0.8 |
| 82.5 | A | 6.5 | 0.0 | 1.5 | 0.4 | 0.2 | 0.0 |
| 85.7 | A | 53.2 | 7.9 | 25.4 | 0.4 | 0.5 | 0.2 |
| 88.1 | A | 74.9 | 5.7 | 36.1 | 0.9 | 21.7 | 0.0 |
| 90.6 | A | 26.0 | 3.6 | 8.7 | 0.7 | 0.7 | 0.1 |
| 92.5 | A | 4.6 | 1.1 | 17.6 | 1.0 | 7.6 | 1.6 |
| 94.2 | A | 71.3 | 10.6 | 69.3 | 0.4 | 1.1 | 0.1 |
| 98.5 | A | 0.1 | 1.6 | 16.3 | 2.8 | 0.4 | 0.2 |
| 103.4 | A | 0.2 | 0.8 | 1.9 | 2.4 | 2.6 | 0.1 |
| 106.9 | A | 2.1 | 2.0 | 3.8 | 0.1 | 1.6 | 0.0 |
| 110.0 | A | 1.0 | 0.0 | 0.3 | 1.9 | 3.0 | 0.1 |
| 114.2 | A | 1.8 | 2.3 | 5.6 | 0.5 | 0.0 | 0.0 |
| 118.6 | A | 0.1 | 2.0 | 15.9 | 0.1 | 2.1 | 0.3 |
| 125.0 | A | 9.5 | 1.1 | 3.3 | 0.2 | 3.5 | 0.0 |
| 131.2 | A | 4.1 | 0.3 | 2.1 | 4.3 | 4.9 | 0.0 |
| 136.4 | A | 1.0 | 0.2 | 1.0 | 0.0 | 23.4 | 1.7 |
| 138.7 | A | 3.8 | 0.5 | 20.8 | 5.8 | 2.0 | 0.7 |
| 147.3 | A | 0.6 | 2.5 | 1.4 | 0.2 | 1.0 | 0.3 |
| 151.2 | A | 19.2 | 0.5 | 1.8 | 5.7 | 8.0 | 1.1 |
| 155.1 | A | 3.4 | 0.3 | 0.2 | 1.5 | 0.2 | 0.5 |
| 159.0 | A | 0.7 | 4.2 | 4.2 | 0.1 | 0.4 | 0.0 |
| 177.3 | A | 6.0 | 3.8 | 13.2 | 0.2 | 0.1 | 0.0 |
| 182.3 | A | 1.6 | 0.1 | 0.1 | 0.1 | 0.4 | 0.0 |
| 196.1 | A | 1.5 | 0.2 | 1.7 | 0.0 | 0.2 | 0.2 |
| 208.8 | A | 0.6 | 0.1 | 0.1 | 0.8 | 0.0 | 0.5 |
| 211.4 | A | 0.2 | 2.5 | 1.1 | 0.1 | 0.3 | 0.2 |
| 273.9 | A | 3.0 | 0.3 | 0.3 | 0.1 | 0.1 | 1.0 |
| 276.0 | A | 2.1 | 1.1 | 0.1 | 0.0 | 0.1 | 0.5 |
| 279.5 | A | 0.0 | 0.3 | 0.1 | 1.5 | 0.1 | 0.4 |
| 297.6 | A | 0.0 | 0.0 | 0.5 | 0.1 | 0.1 | 0.0 |
| 305.3 | A | 1.2 | 0.1 | 1.1 | 3.0 | 0.0 | 0.0 |
| 312.2 | A | 0.2 | 0.4 | 0.0 | 0.1 | 0.1 | 0.0 |
| 314.1 | A | 1.0 | 2.0 | 2.6 | 4.2 | 0.4 | 2.8 |
| 322.6 | A | 1.1 | 0.1 | 2.5 | 0.3 | 0.3 | 0.2 |
| 331.7 | A | 2.3 | 0.6 | 0.0 | 0.1 | 0.9 | 3.1 |
| 341.5 | A | 0.0 | 1.8 | 0.1 | 5.0 | 0.0 | 2.5 |
| 350.0 | A | 3.8 | 0.2 | 4.9 | 2.7 | 0.5 | 1.9 |
| 354.0 | A | 2.4 | 0.0 | 0.3 | 5.8 | 0.0 | 0.9 |
| 359.5 | A | 1.6 | 0.3 | 0.9 | 0.3 | 0.3 | 7.6 |
| 365.9 | A | 1.1 | 0.2 | 0.1 | 0.3 | 0.3 | 0.8 |
| 368.1 | A | 0.0 | 0.2 | 1.5 | 2.3 | 0.1 | 3.7 |
| 381.5 | A | 0.5 | 1.3 | 1.7 | 0.3 | 0.0 | 0.2 |
| 386.3 | A | 0.6 | 0.0 | 1.4 | 0.1 | 0.1 | 0.3 |
| 416.7 | A | 36.7 | 57.1 | 38.3 | 0.0 | 0.0 | 0.0 |
| 570.9 | A | 1.1 | 0.1 | 0.6 | 0.1 | 0.3 | 0.1 |
| 575.3 | A | 0.1 | 0.1 | 1.2 | 0.3 | 0.0 | 1.1 |
| 580.2 | A | 0.7 | 0.1 | 2.9 | 0.0 | 0.3 | 0.5 |
| 590.4 | A | 0.6 | 0.1 | 0.0 | 1.1 | 0.7 | 0.0 |
| 596.8 | A | 0.2 | 0.5 | 0.0 | 1.1 | 0.6 | 0.1 |
| 607.6 | A | 0.2 | 0.0 | 0.1 | 0.0 | 1.3 | 0.0 |
| 611.1 | A | 2.1 | 0.1 | 0.0 | 2.2 | 0.0 | 0.8 |
| 615.9 | A | 0.8 | 0.0 | 2.0 | 0.0 | 1.3 | 1.9 |
| 618.9 | A | 0.5 | 0.1 | 0.0 | 1.5 | 0.9 | 0.1 |
| 625.9 | A | 3.1 | 0.5 | 0.0 | 0.3 | 1.2 | 1.5 |
| 629.2 | A | 1.5 | 0.6 | 0.6 | 4.0 | 0.7 | 1.1 |
| 636.2 | A | 1.3 | 0.0 | 0.2 | 0.0 | 1.4 | 1.2 |
| 719.3 | A | 0.0 | 0.0 | 0.0 | 0.1 | 0.0 | 0.0 |
| 719.9 | A | 0.2 | 0.1 | 0.0 | 0.0 | 0.0 | 0.2 |
| 723.8 | A | 0.0 | 0.0 | 0.0 | 0.0 | 0.0 | 0.0 |
| 726.6 | A | 1.4 | 0.5 | 2.8 | 0.0 | 0.0 | 0.0 |
| 728.6 | A | 0.6 | 0.0 | 0.2 | 0.0 | 0.0 | 0.1 |
| 735.5 | A | 11.6 | 4.2 | 10.0 | 0.2 | 0.0 | 0.0 |
| 935.5 | A | 0.9 | 0.0 | 0.4 | 0.1 | 0.0 | 0.0 |
| 940.2 | A | 0.3 | 0.2 | 0.0 | 0.0 | 0.0 | 0.2 |
| 953.3 | A | 0.0 | 0.0 | 0.0 | 0.2 | 0.1 | 0.0 |
| 957.2 | A | 0.0 | 0.2 | 0.0 | 0.0 | 0.1 | 0.1 |
| 961.6 | A | 0.1 | 0.2 | 0.0 | 0.0 | 0.1 | 0.2 |
| 964.0 | A | 0.0 | 0.4 | 0.1 | 0.0 | 0.0 | 0.0 |
| 1200.1 | A | 0.0 | 0.2 | 0.0 | 0.7 | 0.0 | 5.8 |
| 1210.7 | A | 0.1 | 0.0 | 0.6 | 0.1 | 0.0 | 0.2 |
| 1213.0 | A | 1.0 | 2.4 | 6.2 | 19.2 | 0.1 | 3.3 |
| 1218.5 | A | 0.0 | 0.2 | 0.0 | 1.8 | 0.0 | 3.3 |
| 1223.9 | A | 0.1 | 0.1 | 0.6 | 2.9 | 0.1 | 9.2 |
| 1233.1 | A | 0.9 | 0.1 | 1.6 | 0.5 | 0.4 | 21.9 |
| 1236.8 | A | 0.0 | 1.5 | 2.3 | 10.9 | 0.5 | 0.1 |
| 1244.0 | A | 0.1 | 0.8 | 0.4 | 5.9 | 0.2 | 4.4 |
| 1257.3 | A | 0.1 | 1.2 | 0.0 | 2.8 | 0.5 | 0.1 |
| 1262.0 | A | 0.0 | 0.0 | 0.1 | 0.2 | 0.0 | 0.3 |
| 1307.0 | A | 0.3 | 0.1 | 3.0 | 0.0 | 0.4 | 2.3 |
| 1309.8 | A | 0.0 | 0.0 | 0.6 | 0.0 | 0.0 | 0.3 |

The polar modes' values are for transverse waves, and a geometry that makes a longitudinal or an oblique wave would shift them.

The Raman tensors are static ones, which hold for a laser well below the crystal's electronic transitions. On its k-mesh, r²SCAN+rVV10 gives a gap of 2.07 eV and a smallest direct gap of 2.54 eV. The r²SCAN run for the field gives a gap of 2.16 eV on its own mesh. HSE06 gives 2.64 eV, on the mesh of its run in a field. The laser's 2.33 eV lies within the range of these gaps, so the light may be absorbed, and the scattering may be resonant or nearly so.

These gaps are only a guide to where absorption starts, since semilocal functionals tend to make gaps too small, a k-mesh can miss the band edges, and excitons are left out. The modes' frequencies and symmetries don't depend on the laser, but the strengths are those of scattering far from resonance, and a spectrum measured with this laser may have different ones.

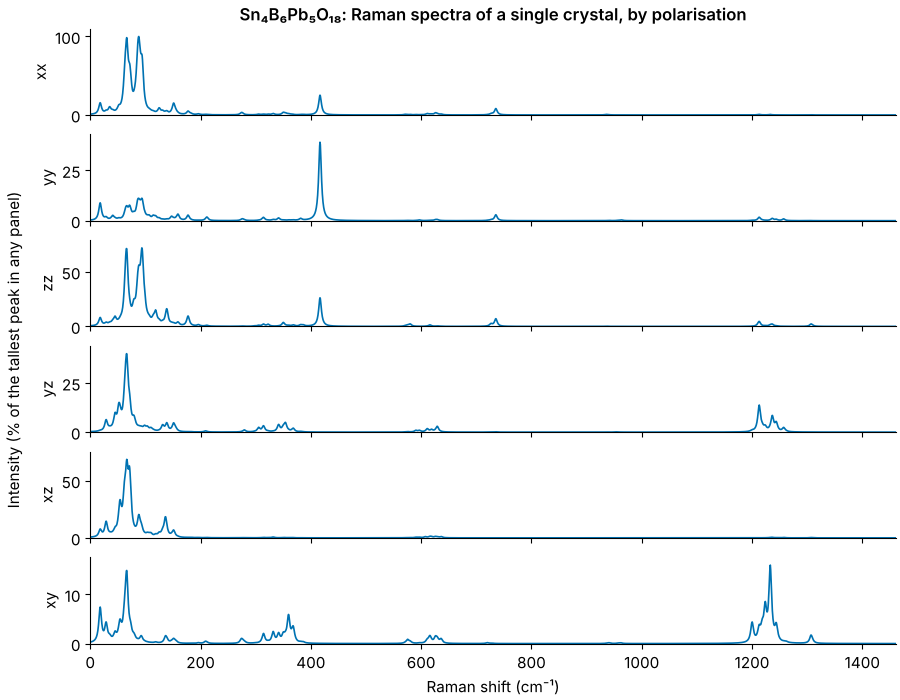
The Raman spectra of a single crystal of ordering F2-6 (P1) at 532 nm and 300 K, with resonance left out. Each panel's two letters are the Cartesian axes along which the incoming and the scattered light are polarised, and each has its own scale. Lines are drawn 6 cm⁻¹ wide.

## Ordering F2-1 (P1)

It stands for 29% of the polymorph at 300 K. Its modes are its own, so what follows isn't averaged with other orderings.

The modes are from r²SCAN+rVV10, and the response to a field from r²SCAN, in our DFT code.

A single crystal shows a mode's Raman tensor entry by entry. With the laser polarised along i and the analyser along j, a line's area goes as the square of the entry ij, summed over a degenerate mode's partners, times (ν₀ − ν)⁴ (n + 1)/ν, as in a powder. The tensors are those calculated for the Raman spectrum, in the Cartesian axes of the relaxed cell, and are printed in its log.

The largest area is that of the mode at 58 cm⁻¹ (A) in the geometry xx, where the squared entry is 0.6675 Å⁴/amu. With that as 100, at 532 nm and 300 K, the areas are:

| cm⁻¹ | Symmetry | xx | yy | zz | yz | xz | xy |
| --- | --- | --- | --- | --- | --- | --- | --- |
| 31.8 | A | 0.6 | 0.7 | 12.4 | 8.5 | 2.0 | 1.0 |
| 32.5 | A | 3.3 | 0.6 | 19.1 | 7.6 | 1.1 | 0.0 |
| 38.7 | A | 4.9 | 2.2 | 5.6 | 0.1 | 0.0 | 0.2 |
| 39.2 | A | 1.7 | 0.8 | 3.4 | 2.2 | 0.1 | 0.0 |
| 42.5 | A | 4.9 | 3.1 | 31.2 | 29.5 | 1.5 | 2.4 |
| 51.6 | A | 6.2 | 1.3 | 4.6 | 10.9 | 0.4 | 0.9 |
| 53.4 | A | 24.3 | 1.3 | 15.5 | 1.6 | 3.0 | 0.0 |
| 54.1 | A | 35.8 | 6.1 | 36.4 | 28.2 | 2.4 | 0.5 |
| 58.0 | A | 100.0 | 0.8 | 0.0 | 28.9 | 44.5 | 5.6 |
| 61.9 | A | 5.8 | 1.0 | 18.7 | 0.9 | 39.3 | 20.7 |
| 63.1 | A | 22.7 | 0.7 | 1.3 | 7.2 | 6.1 | 4.8 |
| 64.6 | A | 15.7 | 0.1 | 1.3 | 0.5 | 67.0 | 5.1 |
| 66.4 | A | 67.9 | 1.9 | 80.1 | 15.2 | 34.0 | 10.2 |
| 72.6 | A | 29.2 | 2.8 | 4.9 | 8.2 | 44.3 | 0.9 |
| 73.6 | A | 12.8 | 0.9 | 12.3 | 4.4 | 0.0 | 2.0 |
| 76.4 | A | 7.2 | 1.7 | 10.0 | 8.0 | 0.0 | 0.0 |
| 80.9 | A | 24.4 | 0.2 | 0.1 | 1.0 | 0.7 | 0.1 |
| 82.4 | A | 71.6 | 12.1 | 32.2 | 0.2 | 2.0 | 1.1 |
| 84.1 | A | 30.4 | 3.2 | 1.0 | 0.2 | 1.1 | 0.1 |
| 86.9 | A | 39.0 | 6.7 | 37.1 | 3.3 | 17.9 | 0.0 |
| 92.9 | A | 50.1 | 5.7 | 45.5 | 0.3 | 8.9 | 0.3 |
| 94.9 | A | 48.0 | 7.7 | 17.0 | 1.4 | 4.2 | 0.3 |
| 96.1 | A | 30.3 | 3.6 | 17.1 | 2.9 | 9.9 | 2.9 |
| 101.1 | A | 1.5 | 0.7 | 14.1 | 2.2 | 0.2 | 0.3 |
| 105.1 | A | 6.4 | 0.3 | 12.0 | 0.6 | 0.2 | 0.0 |
| 108.6 | A | 5.2 | 4.0 | 6.5 | 0.9 | 0.5 | 0.2 |
| 112.8 | A | 2.9 | 3.2 | 9.1 | 0.1 | 2.8 | 1.2 |
| 113.7 | A | 13.9 | 5.8 | 3.5 | 0.0 | 0.2 | 0.4 |
| 119.0 | A | 0.2 | 0.4 | 1.7 | 0.6 | 0.1 | 0.2 |
| 121.9 | A | 3.9 | 0.8 | 2.6 | 1.2 | 2.9 | 0.6 |
| 134.0 | A | 3.0 | 0.5 | 5.0 | 4.2 | 22.5 | 1.5 |
| 137.2 | A | 0.1 | 1.7 | 12.3 | 1.4 | 0.0 | 0.1 |
| 140.4 | A | 10.4 | 0.3 | 16.2 | 4.0 | 16.4 | 3.7 |
| 144.0 | A | 10.4 | 4.2 | 6.0 | 5.2 | 2.7 | 0.3 |
| 155.1 | A | 0.9 | 0.8 | 0.2 | 0.4 | 1.1 | 0.9 |
| 159.7 | A | 16.0 | 0.2 | 0.1 | 3.1 | 0.4 | 0.1 |
| 163.6 | A | 0.5 | 4.7 | 1.0 | 0.1 | 0.1 | 0.2 |
| 176.6 | A | 7.3 | 4.9 | 10.3 | 0.4 | 0.2 | 0.0 |
| 183.6 | A | 3.1 | 0.9 | 0.7 | 0.4 | 0.5 | 0.1 |
| 197.9 | A | 2.3 | 0.1 | 1.8 | 0.0 | 0.2 | 0.1 |
| 208.7 | A | 0.0 | 0.6 | 1.3 | 0.7 | 0.1 | 0.0 |
| 212.2 | A | 1.5 | 2.9 | 1.2 | 0.0 | 0.0 | 0.6 |
| 266.3 | A | 0.5 | 0.4 | 0.0 | 1.6 | 0.2 | 0.1 |
| 279.9 | A | 3.6 | 0.1 | 0.0 | 0.1 | 0.3 | 0.2 |
| 283.3 | A | 1.4 | 0.3 | 0.2 | 0.5 | 0.0 | 1.5 |
| 295.0 | A | 0.3 | 0.3 | 0.1 | 0.0 | 0.1 | 1.4 |
| 304.0 | A | 0.0 | 0.1 | 0.8 | 0.3 | 0.0 | 1.3 |
| 309.3 | A | 3.5 | 0.7 | 0.3 | 0.0 | 0.4 | 0.7 |
| 314.1 | A | 1.2 | 0.5 | 2.6 | 0.6 | 0.0 | 0.5 |
| 322.2 | A | 5.1 | 0.0 | 0.3 | 3.4 | 1.1 | 3.9 |
| 332.6 | A | 0.2 | 2.1 | 0.0 | 0.5 | 0.2 | 1.0 |
| 338.3 | A | 0.0 | 1.6 | 1.3 | 6.5 | 0.5 | 5.9 |
| 343.5 | A | 0.0 | 0.1 | 4.7 | 1.1 | 0.2 | 0.4 |
| 349.1 | A | 4.4 | 0.3 | 9.2 | 4.5 | 0.4 | 0.1 |
| 355.5 | A | 0.3 | 0.2 | 0.4 | 3.6 | 0.5 | 12.4 |
| 364.3 | A | 1.6 | 1.1 | 0.0 | 0.9 | 0.6 | 0.3 |
| 374.4 | A | 0.1 | 1.3 | 1.1 | 4.7 | 0.2 | 1.5 |
| 391.9 | A | 1.2 | 2.6 | 2.1 | 0.5 | 0.0 | 0.1 |
| 394.8 | A | 1.8 | 0.0 | 0.1 | 0.0 | 0.0 | 0.8 |
| 417.7 | A | 43.3 | 64.8 | 43.3 | 0.0 | 0.0 | 0.0 |
| 566.0 | A | 1.7 | 0.7 | 3.0 | 0.1 | 0.2 | 0.7 |
| 569.6 | A | 0.0 | 0.3 | 0.2 | 0.7 | 1.5 | 0.3 |
| 571.9 | A | 0.1 | 0.4 | 1.0 | 0.9 | 1.0 | 0.0 |
| 591.3 | A | 0.4 | 0.1 | 0.4 | 0.1 | 0.7 | 1.6 |
| 595.2 | A | 2.3 | 0.0 | 1.1 | 0.9 | 0.4 | 0.3 |
| 600.2 | A | 0.7 | 0.0 | 0.1 | 0.6 | 0.0 | 0.1 |
| 613.4 | A | 0.4 | 1.1 | 3.7 | 3.6 | 0.1 | 0.9 |
| 624.7 | A | 1.0 | 0.1 | 1.8 | 4.3 | 2.0 | 0.2 |
| 626.4 | A | 2.9 | 0.1 | 1.1 | 1.3 | 0.6 | 1.6 |
| 628.7 | A | 0.1 | 0.1 | 0.0 | 0.3 | 1.3 | 0.0 |
| 633.4 | A | 1.4 | 0.5 | 2.7 | 1.1 | 0.1 | 0.9 |
| 635.9 | A | 4.1 | 0.6 | 0.0 | 0.4 | 1.9 | 3.1 |
| 719.2 | A | 0.0 | 0.0 | 0.0 | 0.1 | 0.0 | 0.0 |
| 720.4 | A | 0.0 | 0.0 | 0.0 | 0.1 | 0.0 | 0.0 |
| 722.6 | A | 0.0 | 0.0 | 0.5 | 0.1 | 0.0 | 0.3 |
| 726.7 | A | 0.8 | 0.2 | 2.0 | 0.0 | 0.0 | 0.0 |
| 728.7 | A | 0.8 | 0.1 | 0.2 | 0.0 | 0.0 | 0.0 |
| 734.8 | A | 14.8 | 4.7 | 12.7 | 0.1 | 0.0 | 0.0 |
| 935.7 | A | 0.4 | 0.0 | 0.5 | 0.8 | 0.1 | 0.0 |
| 941.7 | A | 0.2 | 0.3 | 0.0 | 0.0 | 0.1 | 0.1 |
| 951.2 | A | 0.0 | 0.0 | 0.0 | 0.1 | 0.0 | 0.1 |
| 952.7 | A | 0.0 | 0.2 | 0.0 | 0.0 | 0.0 | 0.1 |
| 959.3 | A | 0.1 | 0.3 | 0.0 | 0.0 | 0.0 | 0.3 |
| 962.2 | A | 0.2 | 0.5 | 0.1 | 0.1 | 0.1 | 0.1 |
| 1195.4 | A | 0.7 | 2.4 | 2.4 | 10.6 | 0.0 | 0.3 |
| 1199.7 | A | 0.6 | 0.0 | 0.4 | 1.0 | 0.0 | 12.1 |
| 1213.2 | A | 0.0 | 0.0 | 0.1 | 0.0 | 0.3 | 1.4 |
| 1214.1 | A | 0.6 | 0.2 | 2.0 | 1.0 | 0.0 | 21.9 |
| 1224.0 | A | 0.1 | 0.2 | 4.9 | 5.9 | 0.4 | 6.3 |
| 1225.8 | A | 0.1 | 0.6 | 1.8 | 5.4 | 0.0 | 2.1 |
| 1238.9 | A | 0.0 | 2.4 | 1.5 | 19.1 | 0.3 | 1.6 |
| 1255.8 | A | 0.1 | 1.2 | 0.2 | 6.1 | 0.3 | 1.8 |
| 1260.8 | A | 0.0 | 1.3 | 0.3 | 3.5 | 0.5 | 0.3 |
| 1268.8 | A | 1.8 | 0.0 | 0.0 | 0.4 | 0.8 | 13.0 |
| 1304.8 | A | 0.3 | 0.1 | 3.1 | 0.1 | 0.1 | 1.3 |
| 1317.8 | A | 0.2 | 0.0 | 2.4 | 0.1 | 0.5 | 0.6 |

The polar modes' values are for transverse waves, and a geometry that makes a longitudinal or an oblique wave would shift them.

The Raman tensors are static ones, which hold for a laser well below the crystal's electronic transitions. On its k-mesh, r²SCAN+rVV10 gives a gap of 2.17 eV and a smallest direct gap of 2.56 eV. The r²SCAN run for the field gives a gap of 2.20 eV on its own mesh. HSE06 gives 2.71 eV, on the mesh of its run in a field. The laser's 2.33 eV lies within the range of these gaps, so the light may be absorbed, and the scattering may be resonant or nearly so.

These gaps are only a guide to where absorption starts, since semilocal functionals tend to make gaps too small, a k-mesh can miss the band edges, and excitons are left out. The modes' frequencies and symmetries don't depend on the laser, but the strengths are those of scattering far from resonance, and a spectrum measured with this laser may have different ones.

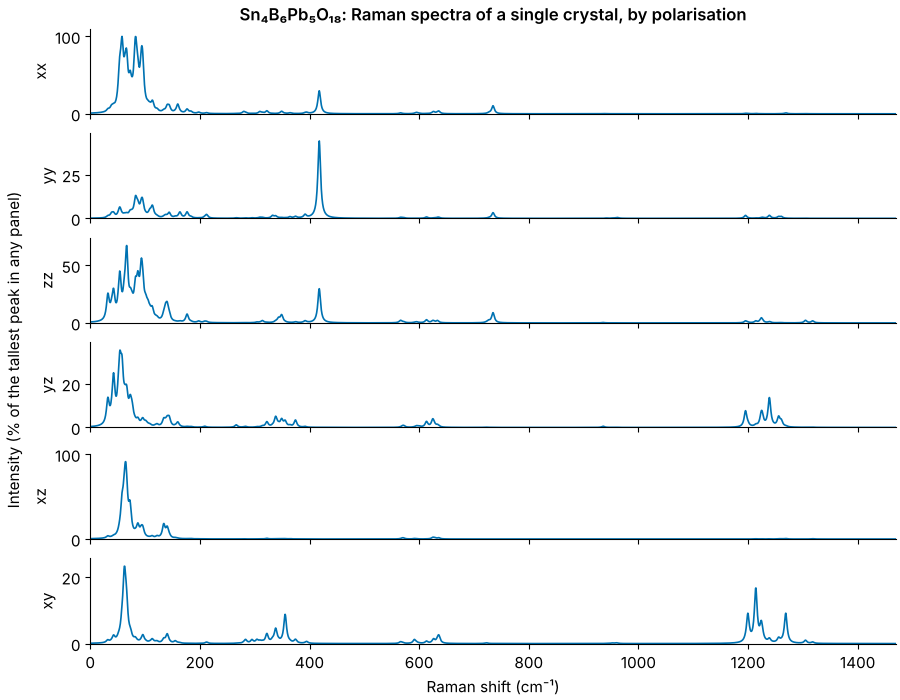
The Raman spectra of a single crystal of ordering F2-1 (P1) at 532 nm and 300 K, with resonance left out. Each panel's two letters are the Cartesian axes along which the incoming and the scattered light are polarised, and each has its own scale. Lines are drawn 6 cm⁻¹ wide.

## Ordering F2-13 (P1)

It stands for 26% of the polymorph at 300 K. Its modes are its own, so what follows isn't averaged with other orderings.

The modes are from r²SCAN+rVV10, and the response to a field from r²SCAN, in our DFT code.

A single crystal shows a mode's Raman tensor entry by entry. With the laser polarised along i and the analyser along j, a line's area goes as the square of the entry ij, summed over a degenerate mode's partners, times (ν₀ − ν)⁴ (n + 1)/ν, as in a powder. The tensors are those calculated for the Raman spectrum, in the Cartesian axes of the relaxed cell, and are printed in its log.

The largest area is that of the mode at 93 cm⁻¹ (A) in the geometry xx, where the squared entry is 2.6505 Å⁴/amu. With that as 100, at 532 nm and 300 K, the areas are:

| cm⁻¹ | Symmetry | xx | yy | zz | yz | xz | xy |
| --- | --- | --- | --- | --- | --- | --- | --- |
| 14.8 | A | 8.0 | 0.0 | 2.9 | 11.3 | 0.8 | 2.8 |
| 36.2 | A | 0.0 | 1.1 | 0.6 | 3.4 | 0.3 | 0.6 |
| 39.1 | A | 15.1 | 0.2 | 16.3 | 3.2 | 2.7 | 0.3 |
| 45.4 | A | 7.5 | 1.3 | 0.2 | 1.3 | 0.6 | 1.5 |
| 47.6 | A | 0.3 | 4.9 | 14.9 | 1.2 | 0.2 | 0.0 |
| 51.2 | A | 23.4 | 0.0 | 1.0 | 0.5 | 2.8 | 0.6 |
| 53.0 | A | 10.0 | 0.0 | 0.3 | 1.7 | 0.4 | 0.2 |
| 56.3 | A | 35.0 | 6.6 | 25.0 | 26.3 | 0.5 | 0.3 |
| 60.3 | A | 0.2 | 0.8 | 0.5 | 9.1 | 48.2 | 6.9 |
| 62.7 | A | 0.0 | 1.0 | 0.1 | 0.1 | 18.6 | 1.0 |
| 65.4 | A | 0.2 | 0.0 | 7.0 | 0.8 | 1.8 | 1.9 |
| 67.7 | A | 77.7 | 0.9 | 45.7 | 20.1 | 31.4 | 10.8 |
| 69.6 | A | 29.8 | 0.2 | 3.2 | 5.3 | 5.0 | 0.3 |
| 73.8 | A | 1.7 | 0.4 | 1.8 | 0.4 | 29.5 | 1.6 |
| 76.3 | A | 57.6 | 2.2 | 17.0 | 13.1 | 3.9 | 1.5 |
| 77.8 | A | 43.5 | 0.8 | 17.1 | 5.1 | 2.5 | 0.4 |
| 82.6 | A | 1.5 | 0.1 | 0.7 | 0.1 | 12.8 | 1.5 |
| 87.1 | A | 13.5 | 2.2 | 3.6 | 0.1 | 0.2 | 0.0 |
| 88.4 | A | 5.2 | 0.3 | 4.1 | 0.8 | 21.8 | 0.6 |
| 90.7 | A | 7.8 | 0.0 | 3.3 | 0.6 | 18.5 | 0.8 |
| 93.4 | A | 100.0 | 13.5 | 33.7 | 1.5 | 2.0 | 0.3 |
| 95.4 | A | 30.2 | 5.8 | 22.8 | 0.0 | 0.0 | 0.1 |
| 97.6 | A | 5.2 | 0.0 | 0.0 | 1.5 | 0.0 | 0.1 |
| 99.3 | A | 13.0 | 3.1 | 42.9 | 0.3 | 1.2 | 0.1 |
| 103.6 | A | 0.0 | 0.0 | 6.2 | 0.4 | 0.1 | 0.1 |
| 107.7 | A | 0.0 | 0.1 | 0.0 | 0.1 | 0.9 | 0.2 |
| 111.5 | A | 3.6 | 1.9 | 4.5 | 1.1 | 0.0 | 0.6 |
| 114.4 | A | 16.4 | 0.5 | 0.8 | 0.4 | 9.2 | 2.0 |
| 118.8 | A | 0.2 | 0.0 | 2.0 | 0.0 | 1.1 | 0.0 |
| 124.0 | A | 4.3 | 1.0 | 28.1 | 2.0 | 0.0 | 0.1 |
| 133.4 | A | 10.2 | 0.1 | 3.3 | 3.9 | 14.1 | 0.2 |
| 139.5 | A | 2.5 | 0.1 | 1.0 | 1.2 | 1.6 | 0.0 |
| 146.5 | A | 9.2 | 0.6 | 3.8 | 3.3 | 0.2 | 0.4 |
| 148.8 | A | 0.0 | 0.0 | 0.6 | 0.0 | 21.0 | 1.5 |
| 151.5 | A | 3.2 | 0.6 | 2.5 | 0.1 | 0.3 | 0.2 |
| 153.2 | A | 9.8 | 0.7 | 1.7 | 2.3 | 2.0 | 0.6 |
| 160.0 | A | 0.2 | 1.1 | 0.0 | 0.1 | 0.9 | 0.6 |
| 174.7 | A | 5.3 | 5.7 | 15.2 | 0.6 | 0.0 | 0.1 |
| 189.6 | A | 0.0 | 0.6 | 0.1 | 0.2 | 0.5 | 0.3 |
| 193.2 | A | 4.3 | 0.3 | 0.2 | 0.7 | 0.1 | 0.1 |
| 206.3 | A | 2.1 | 1.3 | 0.1 | 0.2 | 0.0 | 0.3 |
| 213.3 | A | 0.0 | 0.0 | 0.0 | 0.1 | 0.0 | 0.1 |
| 258.5 | A | 0.0 | 0.0 | 0.1 | 0.0 | 0.0 | 0.3 |
| 275.3 | A | 0.0 | 0.2 | 0.1 | 1.1 | 0.2 | 1.2 |
| 282.8 | A | 0.0 | 0.5 | 0.1 | 1.5 | 0.0 | 0.1 |
| 284.1 | A | 0.8 | 1.1 | 0.2 | 0.6 | 0.2 | 0.1 |
| 307.3 | A | 0.1 | 0.8 | 0.5 | 1.3 | 0.2 | 0.9 |
| 309.4 | A | 0.0 | 0.3 | 0.4 | 0.2 | 0.0 | 0.0 |
| 314.5 | A | 0.5 | 0.4 | 0.2 | 0.0 | 0.6 | 1.7 |
| 322.3 | A | 0.0 | 3.0 | 0.7 | 5.8 | 0.4 | 1.8 |
| 329.9 | A | 0.9 | 0.0 | 1.5 | 0.0 | 0.4 | 0.3 |
| 337.0 | A | 0.7 | 0.0 | 0.4 | 1.0 | 0.2 | 3.2 |
| 344.9 | A | 1.1 | 0.1 | 0.1 | 2.6 | 0.0 | 0.2 |
| 352.7 | A | 2.7 | 0.2 | 0.1 | 2.3 | 0.8 | 1.7 |
| 361.5 | A | 0.5 | 0.1 | 0.4 | 0.2 | 0.1 | 1.2 |
| 366.0 | A | 0.4 | 0.2 | 2.4 | 0.6 | 0.2 | 2.2 |
| 370.3 | A | 0.6 | 0.1 | 0.8 | 3.2 | 0.2 | 6.3 |
| 375.3 | A | 1.7 | 1.7 | 6.9 | 0.2 | 0.4 | 0.1 |
| 390.1 | A | 0.3 | 0.1 | 0.2 | 0.2 | 0.0 | 0.3 |
| 413.1 | A | 35.5 | 42.3 | 29.0 | 0.0 | 0.0 | 0.0 |
| 567.0 | A | 0.0 | 0.1 | 1.0 | 0.1 | 0.2 | 0.3 |
| 569.7 | A | 0.2 | 0.2 | 0.9 | 0.5 | 0.1 | 0.2 |
| 578.2 | A | 0.1 | 0.4 | 0.3 | 0.3 | 0.4 | 0.0 |
| 581.5 | A | 1.4 | 0.3 | 0.5 | 0.1 | 0.2 | 0.9 |
| 588.2 | A | 0.9 | 0.0 | 1.2 | 0.6 | 0.6 | 0.4 |
| 598.5 | A | 0.0 | 0.0 | 0.8 | 0.1 | 0.2 | 0.5 |
| 612.7 | A | 0.1 | 0.2 | 0.9 | 0.9 | 0.0 | 1.0 |
| 620.5 | A | 0.5 | 0.2 | 0.3 | 2.3 | 3.2 | 0.4 |
| 624.1 | A | 2.2 | 0.4 | 4.5 | 1.6 | 0.2 | 1.1 |
| 624.5 | A | 0.6 | 0.1 | 0.7 | 0.4 | 0.1 | 0.0 |
| 628.0 | A | 0.0 | 0.9 | 1.1 | 2.4 | 0.4 | 0.1 |
| 637.4 | A | 4.8 | 0.5 | 0.5 | 0.0 | 0.3 | 1.0 |
| 720.0 | A | 0.0 | 0.0 | 0.1 | 0.4 | 0.0 | 0.1 |
| 721.2 | A | 0.0 | 0.0 | 0.0 | 0.0 | 0.0 | 0.2 |
| 722.7 | A | 0.0 | 0.0 | 0.0 | 0.0 | 0.0 | 0.0 |
| 726.7 | A | 0.9 | 0.2 | 2.0 | 0.0 | 0.0 | 0.1 |
| 727.4 | A | 0.3 | 0.1 | 0.1 | 0.0 | 0.0 | 0.0 |
| 735.2 | A | 8.9 | 2.6 | 7.2 | 0.1 | 0.0 | 0.0 |
| 933.7 | A | 0.6 | 0.2 | 0.0 | 0.0 | 0.0 | 0.2 |
| 937.4 | A | 0.1 | 0.1 | 0.0 | 0.1 | 0.1 | 0.0 |
| 943.1 | A | 0.0 | 0.0 | 0.0 | 0.2 | 0.0 | 0.1 |
| 945.8 | A | 0.0 | 0.1 | 0.0 | 0.0 | 0.0 | 0.1 |
| 968.7 | A | 0.0 | 0.0 | 0.0 | 0.0 | 0.0 | 0.0 |
| 971.8 | A | 0.0 | 0.4 | 0.0 | 0.1 | 0.0 | 0.0 |
| 1185.1 | A | 0.5 | 1.0 | 0.0 | 2.8 | 0.0 | 3.4 |
| 1203.5 | A | 0.2 | 1.0 | 3.1 | 8.3 | 0.0 | 1.7 |
| 1212.2 | A | 0.2 | 0.0 | 0.1 | 0.0 | 0.3 | 0.0 |
| 1215.7 | A | 0.3 | 0.4 | 2.6 | 1.6 | 0.0 | 6.9 |
| 1218.1 | A | 0.2 | 0.2 | 0.3 | 1.4 | 0.1 | 6.1 |
| 1228.0 | A | 0.6 | 0.3 | 0.0 | 3.6 | 0.2 | 12.3 |
| 1239.9 | A | 0.1 | 1.4 | 0.9 | 10.1 | 0.5 | 0.3 |
| 1251.8 | A | 0.1 | 0.0 | 0.1 | 0.1 | 0.0 | 0.1 |
| 1267.4 | A | 0.3 | 0.9 | 0.0 | 3.7 | 0.1 | 1.0 |
| 1268.9 | A | 0.4 | 0.1 | 0.4 | 0.7 | 0.4 | 3.3 |
| 1300.1 | A | 0.1 | 0.0 | 3.0 | 0.0 | 0.0 | 0.7 |
| 1314.5 | A | 0.0 | 0.3 | 5.7 | 0.0 | 0.6 | 0.7 |

The polar modes' values are for transverse waves, and a geometry that makes a longitudinal or an oblique wave would shift them.

The Raman tensors are static ones, which hold for a laser well below the crystal's electronic transitions. On its k-mesh, r²SCAN+rVV10 gives a gap of 2.05 eV and a smallest direct gap of 2.49 eV. The r²SCAN run for the field gives a gap of 2.11 eV on its own mesh. HSE06 gives 2.57 eV, on the mesh of its run in a field. The laser's 2.33 eV lies within the range of these gaps, so the light may be absorbed, and the scattering may be resonant or nearly so.

These gaps are only a guide to where absorption starts, since semilocal functionals tend to make gaps too small, a k-mesh can miss the band edges, and excitons are left out. The modes' frequencies and symmetries don't depend on the laser, but the strengths are those of scattering far from resonance, and a spectrum measured with this laser may have different ones.

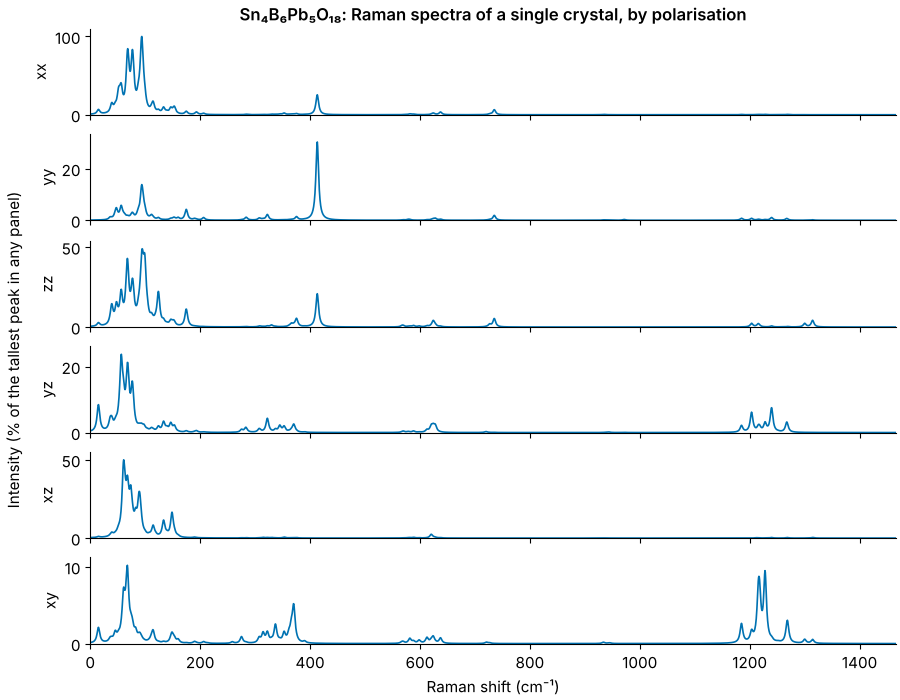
The Raman spectra of a single crystal of ordering F2-13 (P1) at 532 nm and 300 K, with resonance left out. Each panel's two letters are the Cartesian axes along which the incoming and the scattered light are polarised, and each has its own scale. Lines are drawn 6 cm⁻¹ wide.
